# Thermoelectric transport: Sr5Ge2Cl2, polymorph S16

The bands are VASP's, in r²SCAN, with a Hubbard U where the polymorph has one.

The nominal charges in Sr5Ge2Cl2 are Sr +2, Ge -4 and Cl -1.

## Thermoelectric transport in Sr5Ge2Cl2 (S16)

The values are those of state S16, which stands for the polymorph. The bands, and any rates of scattering, are those of the calculation of the carriers.

### From the bands alone

The Seebeck coefficient S is the mean entropy that a carrier takes with it, over its charge. It depends on how the time between collisions changes with energy, and not on its size, so with few carriers, all of one kind, the bands nearly settle it. Rigid bands are filled to each doping. Two simple models show how much it hangs on the scattering: one time for all carriers, and a rate in proportion to the density of states, as sound waves give. σ/τ is the conductivity for each second of that one time. A mean S is tr(σS)/tr σ, in which each direction counts by its conductivity, so off-diagonal terms can put it outside the three entries shown. The second model's rate can turn the sign of S, which is that model's doing and no prediction. Where heat excites about as many carriers as the doping gives, electrons and holes cancel in S, which then hangs on the gap and on the ratio of their times.

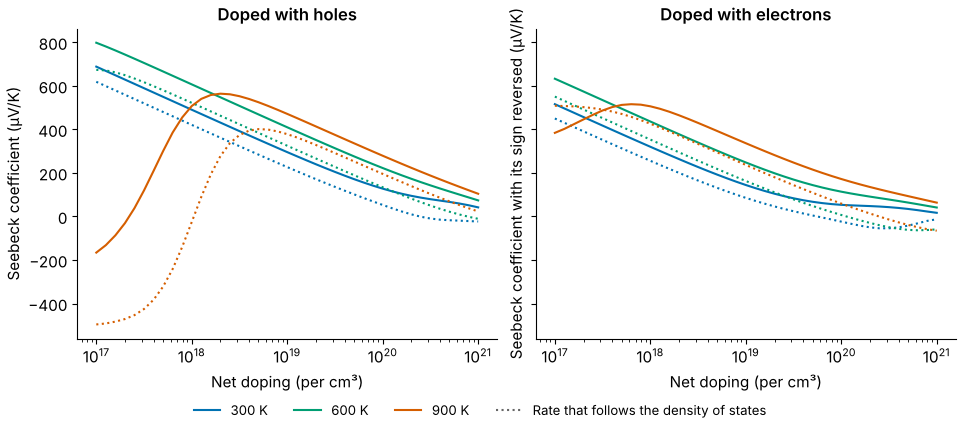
The Seebeck coefficient of Sr5Ge2Cl2 (S16) from its bands alone, for grains side by side. Solid lines give every carrier the same time between collisions, and dotted ones a rate of scattering in proportion to the density of states.

With holes, BoltzTraP2's sums give the following, with S in μV/K:

| T (K) | Net doping per cm³ | Fermi level into the band (eV) | S xx | S yy | S zz | Mean S | Mean S in the second model | σ/τ (S/(m s)) |
| --- | --- | --- | --- | --- | --- | --- | --- | --- |
| 300 | 10¹⁷ | −0.144 | +689 | +692 | +677 | +688 | +619 | 3.61×10¹⁵ |
| 300 | 3×10¹⁷ | −0.115 | +595 | +597 | +582 | +594 | +524 | 1.08×10¹⁶ |
| 300 | 10¹⁸ | −0.084 | +491 | +494 | +479 | +490 | +421 | 3.60×10¹⁶ |
| 300 | 3×10¹⁸ | −0.055 | +398 | +400 | +385 | +396 | +327 | 1.07×10¹⁷ |
| 300 | 10¹⁹ | −0.022 | +297 | +299 | +284 | +296 | +227 | 3.53×10¹⁷ |
| 300 | 3×10¹⁹ | +0.012 | +210 | +212 | +197 | +209 | +140 | 1.01×10¹⁸ |
| 300 | 10²⁰ | +0.059 | +128 | +132 | +119 | +128 | +53 | 2.91×10¹⁸ |
| 300 | 3×10²⁰ | +0.113 | +74 | +104 | +102 | +81 | −8 | 6.25×10¹⁸ |
| 300 | 10²¹ | +0.191 | +15 | +87 | +98 | +42 | −23 | 1.26×10¹⁹ |
| 600 | 10¹⁷ | −0.365 | +791 | +821 | +813 | +798 | +674 | 2.11×10¹⁵ |
| 600 | 3×10¹⁷ | −0.308 | +701 | +739 | +730 | +710 | +621 | 6.29×10¹⁵ |
| 600 | 10¹⁸ | −0.246 | +598 | +637 | +627 | +607 | +522 | 2.09×10¹⁶ |
| 600 | 3×10¹⁸ | −0.189 | +503 | +543 | +533 | +512 | +428 | 6.26×10¹⁶ |
| 600 | 10¹⁹ | −0.126 | +400 | +441 | +431 | +410 | +325 | 2.07×10¹⁷ |
| 600 | 3×10¹⁹ | −0.067 | +308 | +350 | +341 | +318 | +232 | 6.04×10¹⁷ |
| 600 | 10²⁰ | +0.001 | +211 | +258 | +251 | +222 | +134 | 1.85×10¹⁸ |
| 600 | 3×10²⁰ | +0.072 | +130 | +188 | +185 | +146 | +53 | 4.56×10¹⁸ |
| 600 | 10²¹ | +0.167 | +50 | +117 | +113 | +74 | −11 | 9.96×10¹⁸ |
| 900 | 10¹⁷ | −0.545 | −86 | −264 | −296 | −166 | −496 | 9.98×10¹⁵ |
| 900 | 3×10¹⁷ | −0.512 | +184 | −24 | −54 | +100 | −432 | 9.59×10¹⁵ |
| 900 | 10¹⁸ | −0.440 | +528 | +470 | +454 | +507 | −25 | 1.53×10¹⁶ |
| 900 | 3×10¹⁸ | −0.357 | +545 | +581 | +573 | +555 | +367 | 3.98×10¹⁶ |
| 900 | 10¹⁹ | −0.264 | +456 | +508 | +502 | +471 | +378 | 1.30×10¹⁷ |
| 900 | 3×10¹⁹ | −0.178 | +364 | +417 | +411 | +379 | +295 | 3.83×10¹⁷ |
| 900 | 10²⁰ | −0.081 | +263 | +317 | +312 | +279 | +196 | 1.22×10¹⁸ |
| 900 | 3×10²⁰ | +0.013 | +174 | +231 | +226 | +192 | +107 | 3.23×10¹⁸ |
| 900 | 10²¹ | +0.132 | +83 | +140 | +136 | +104 | +23 | 7.86×10¹⁸ |

With four different tenths of the k-points left out of the fit, the mean S at 300 K and 10¹⁹ holes per cm³ is +295.7, +294.6, +294.9 and +294.8.

With electrons, BoltzTraP2's sums give the following, with S in μV/K:

| T (K) | Net doping per cm³ | Fermi level into the band (eV) | S xx | S yy | S zz | Mean S | Mean S in the second model | σ/τ (S/(m s)) |
| --- | --- | --- | --- | --- | --- | --- | --- | --- |
| 300 | 10¹⁷ | −0.091 | −519 | −509 | −520 | −516 | −450 | 9.80×10¹⁵ |
| 300 | 3×10¹⁷ | −0.062 | −425 | −415 | −426 | −422 | −356 | 2.93×10¹⁶ |
| 300 | 10¹⁸ | −0.030 | −323 | −314 | −325 | −320 | −256 | 9.68×10¹⁶ |
| 300 | 3×10¹⁸ | +0.003 | −235 | −224 | −236 | −231 | −169 | 2.83×10¹⁷ |
| 300 | 10¹⁹ | +0.049 | −149 | −136 | −149 | −144 | −85 | 8.73×10¹⁷ |
| 300 | 3×10¹⁹ | +0.108 | −92 | −73 | −89 | −86 | −26 | 2.18×10¹⁸ |
| 300 | 10²⁰ | +0.197 | −67 | −28 | −52 | −53 | +24 | 4.84×10¹⁸ |
| 300 | 3×10²⁰ | +0.280 | −65 | −1 | −16 | −43 | +55 | 8.42×10¹⁸ |
| 300 | 10²¹ | +0.386 | −28 | +50 | +34 | −17 | +13 | 1.33×10¹⁹ |
| 600 | 10¹⁷ | −0.254 | −648 | −610 | −633 | −633 | −551 | 6.63×10¹⁵ |
| 600 | 3×10¹⁷ | −0.197 | −555 | −516 | −538 | −539 | −456 | 1.98×10¹⁶ |
| 600 | 10¹⁸ | −0.135 | −452 | −413 | −436 | −436 | −353 | 6.57×10¹⁶ |
| 600 | 3×10¹⁸ | −0.076 | −361 | −320 | −343 | −344 | −261 | 1.94×10¹⁷ |
| 600 | 10¹⁹ | −0.008 | −266 | −222 | −246 | −248 | −163 | 6.11×10¹⁷ |
| 600 | 3×10¹⁹ | +0.063 | −193 | −141 | −167 | −173 | −82 | 1.60×10¹⁸ |
| 600 | 10²⁰ | +0.153 | −140 | −70 | −99 | −114 | −7 | 3.83×10¹⁸ |
| 600 | 3×10²⁰ | +0.246 | −107 | −19 | −45 | −79 | +48 | 7.15×10¹⁸ |
| 600 | 10²¹ | +0.369 | −53 | +17 | −10 | −41 | +59 | 1.22×10¹⁹ |
| 900 | 10¹⁷ | −0.392 | −340 | −426 | −456 | −384 | −509 | 1.25×10¹⁶ |
| 900 | 3×10¹⁷ | −0.360 | −470 | −485 | −514 | −483 | −493 | 1.71×10¹⁶ |
| 900 | 10¹⁸ | −0.287 | −525 | −473 | −501 | −506 | −426 | 4.03×10¹⁶ |
| 900 | 3×10¹⁸ | −0.204 | −459 | −394 | −422 | −434 | −337 | 1.14×10¹⁷ |
| 900 | 10¹⁹ | −0.109 | −363 | −295 | −323 | −336 | −237 | 3.66×10¹⁷ |
| 900 | 3×10¹⁹ | −0.019 | −278 | −207 | −236 | −251 | −148 | 1.01×10¹⁸ |
| 900 | 10²⁰ | +0.088 | −200 | −121 | −151 | −172 | −59 | 2.72×10¹⁸ |
| 900 | 3×10²⁰ | +0.197 | −141 | −57 | −88 | −116 | +11 | 5.69×10¹⁸ |
| 900 | 10²¹ | +0.337 | −74 | −17 | −46 | −63 | +66 | 1.06×10¹⁹ |

With four different tenths of the k-points left out of the fit, the mean S at 300 K and 10¹⁹ electrons per cm³ is −144.4, −144.6, −144.3 and −144.6.

### Limits

The error bar on a Seebeck coefficient from the bands alone is its largest change when a tenth of the k-points is left out of the fit. That covers the sampling alone, and not the functional or the model. Spin–orbit coupling is left out of S16, though heavy elements make up much of a band edge in the run that relaxed the cell, so that side's mass is uncertain. No power factor is given. It would need the static permittivity and the elastic constants of this cell from DFT. The bands are taken as rigid, and as they are at 0 K. Whether the crystal can be doped so far, or survives these temperatures, isn't decided here.
